# Band edges against the vacuum: Na4MnSiPt2Pb4CSeF36, polymorph F3

The nominal charges in Na4MnSiPt2Pb4CSeF36 are Na +1, Mn +4, Si +4, Pt +4, Pb +2, C +4, Se +4 and F -1.

## Set-up

The slabs are cut from F3-1, the ordering of polymorph F3 that stands for the most weight at 300 K, 84%. All the spins start parallel. No other order or filling of the orbitals was tried in the slabs. U is 2.5 eV on Mn, as calculated for this crystal. The crystal's cell and atoms were relaxed without U, and are kept. The slabs are those of the surface energies, with the same indices.

A crystal's levels have no zero of their own, so a slab ties them to the vacuum. A thin slab's own levels are moved by its faces and by confinement, so the crystal's edges are carried into it instead, by the potential at the cores of the atoms in its middle. The ionisation energy runs from the valence top to the vacuum, and the electron affinity from the conduction bottom. Both depend on the face, through its dipole.

## The crystal

In r²SCAN+rVV10+U on a 4×3×3 mesh, VASP printed the potential at each atom's core, and the levels at the k-points of the two edges:

```
 average (electrostatic) potential at core
       1-126.9464       2-121.4523       3-121.0984       4-121.4614       5-121.2020
       6-123.3347       7-121.1354       8-123.2601       9-121.1206      10-121.2121
      11-121.2476      12-121.3607      13-122.3668      14-121.2207      15-119.9160
      16-119.8464      17-119.8209      18-121.0420      19-121.4371      20-121.4728
      21-121.0214      22-120.8679      23-120.7319      24-120.5287      25-121.0093
      26-121.1626      27-120.5291      28-120.4761      29-120.8051      30-121.0761
      31-123.3153      32-120.8877      33-123.2835      34-121.2180      35-120.9858
      36-120.7570      37-121.5047      38 -51.2406      39 -50.7477      40 -50.7540
      41 -50.6017      42 -91.5141      43-100.9754      44 -65.1767      45-102.3601
      46-102.3238      47 -59.6802      48 -59.2767      49 -59.7218      50 -59.3811

 spin component 1
 k-point    18 :       0.5000   -0.3333    0.3333
  band No.  band energies     occupation 
    204      -0.4084      1.00000
    205      -0.3871      1.00000
    206      -0.3105      1.00000
    207       2.2081      0.00000
    208       2.3487      0.00000
    209       2.7632      0.00000

 spin component 1
 k-point    16 :       0.0000   -0.3333    0.3333
  band No.  band energies     occupation 
    204      -0.4291      1.00000
    205      -0.3598      1.00000
    206      -0.3236      1.00000
    207       2.1997      0.00000
    208       2.3746      0.00000
    209       2.7486      0.00000
```

The highest filled level is −0.310 eV and the lowest empty one 2.200, on the crystal's own zero. The gap on this mesh is 2.510 eV.

## The (010) face

The slab has 50 atoms in 1 repeat of the crystal, and as cut is 8.9 Å thick. No thicker one was run in DFT.

This is VASP's electrostatic energy of an electron, averaged over planes, on the slab's own zero. Each pair is a height above the slab's middle in Å and the energy in eV.

```
−11.34 2.121; −10.84 2.121; −10.34 2.121; −9.84 2.121; −9.34 2.121; −8.84 2.121; −8.34 2.122; −7.84 2.122; −7.34 2.122; −6.84 2.121; −6.34 2.119; −5.84 2.107; −5.34 2.027; −4.84 1.387; −4.34 −0.512; −3.84 −1.448; −3.34 −3.621; −2.84 −8.028; −2.34 −8.345; −1.84 −4.106; −1.34 −4.912; −0.84 −8.721; −0.34 −8.207; 0.16 −3.889; 0.66 −0.805; 1.16 −0.328; 1.66 −2.229; 2.16 −6.074; 2.66 −8.157; 3.16 −6.781; 3.66 −4.105; 4.16 −4.270; 4.66 1.786; 5.16 3.604; 5.66 3.819; 6.16 3.847; 6.66 3.850; 7.16 3.850; 7.66 3.849; 8.16 3.848; 8.66 3.848; 9.16 3.847; 9.66 3.846; 10.16 3.846; 10.66 3.846; 11.16 3.846
```

The vacuum level, read 1.5 Å from the cell's edge, is 2.121 eV below the slab and 3.846 above it. It changes by 0.000 eV over the next 0.7 Å inward.

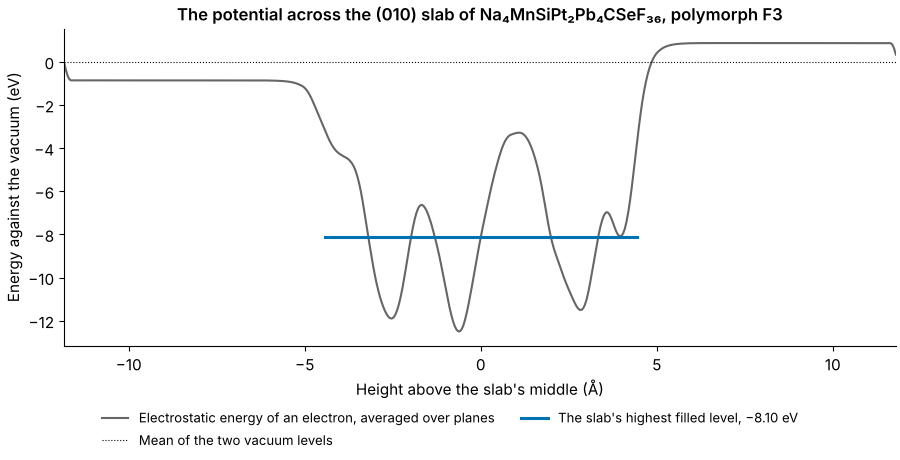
The potential across the (010) slab in r²SCAN+rVV10+U, with the slab's own highest filled level. The step at the cell's edge is the dipole correction.

VASP printed the potential at each atom's core, and the levels at the k-points of the slab's highest filled one and its lowest empty one:

```
 average (electrostatic) potential at core
       1-130.8564       2-125.1487       3-124.4901       4-125.9652       5-125.6783
       6-125.7105       7-126.1701       8-125.5748       9-125.9115      10-126.4491
      11-126.5899      12-126.8532      13-125.4881      14-126.1693      15-126.2070
      16-126.4033      17-124.6451      18-126.2998      19-126.0910      20-125.5387
      21-125.8005      22-124.8810      23-125.0139      24-127.2555      25-127.2059
      26-125.1242      27-125.0568      28-126.4675      29-127.2548      30-125.0014
      31-124.9691      32-127.0991      33-124.5648      34-123.3800      35-123.8211
      36-125.7946      37-125.4003      38 -56.3082      39 -55.5563      40 -55.7700
      41 -55.0780      42 -95.2891      43-105.6051      44 -69.2825      45-107.3554
      46-107.4436      47 -64.9391      48 -64.3176      49 -63.7898      50 -63.7735

 spin component 1
 k-point     2 :       0.3333    0.0000    0.0000
  band No.  band energies     occupation 
    204      -5.3808      1.00000
    205      -5.2541      1.00000
    206      -5.1167      1.00000
    207      -2.5948      0.00000
    208      -2.2533      0.00000
    209      -2.2028      0.00000

 spin component 1
 k-point     3 :       0.0000    0.5000    0.0000
  band No.  band energies     occupation 
    204      -5.3698      1.00000
    205      -5.2623      1.00000
    206      -5.1438      1.00000
    207      -2.6062      0.00000
    208      -2.2506      0.00000
    209      -2.2117      0.00000
```

The potential at each atom's core, in eV, is compared with that at the same site of the crystal. The atoms marked as inner give the shift between the two zeros, and the others show how far the face's influence reaches.

| Atom | Height (Å) | In the slab | In the crystal | Shift | Inner |
| --- | --- | --- | --- | --- | --- |
| F 2 | −4.43 | −125.149 | −120.868 | −4.281 |  |
| F 3 | −3.96 | −124.490 | −119.916 | −4.574 |  |
| Pb 47 | −3.54 | −64.939 | −59.680 | −5.259 |  |
| F 4 | −3.16 | −125.965 | −121.135 | −4.830 |  |
| F 5 | −2.95 | −125.678 | −121.009 | −4.669 |  |
| F 6 | −2.82 | −125.710 | −120.529 | −5.181 |  |
| Na 38 | −2.77 | −56.308 | −50.754 | −5.554 |  |
| Mn 43 | −2.74 | −105.605 | −100.975 | −4.630 |  |
| F 7 | −2.59 | −126.170 | −120.757 | −5.413 |  |
| F 8 | −2.49 | −125.575 | −120.888 | −4.687 |  |
| F 9 | −2.30 | −125.912 | −121.121 | −4.791 |  |
| F 10 | −2.29 | −126.449 | −121.452 | −4.997 |  |
| Pb 48 | −2.28 | −64.318 | −59.381 | −4.936 |  |
| F 11 | −2.15 | −126.590 | −121.473 | −5.117 |  |
| Pt 45 | −1.32 | −107.355 | −102.360 | −4.995 | yes |
| F 12 | −1.22 | −126.853 | −121.361 | −5.493 | yes |
| F 13 | −0.93 | −125.488 | −121.076 | −4.412 | yes |
| F 14 | −0.74 | −126.169 | −121.163 | −5.007 | yes |
| Pt 46 | −0.67 | −107.444 | −102.324 | −5.120 | yes |
| F 15 | −0.60 | −126.207 | −121.218 | −4.989 | yes |
| F 16 | −0.57 | −126.403 | −121.437 | −4.966 | yes |
| F 17 | −0.52 | −124.645 | −119.821 | −4.824 | yes |
| Na 39 | −0.43 | −55.556 | −50.748 | −4.809 | yes |
| F 18 | −0.32 | −126.300 | −121.461 | −4.838 | yes |
| F 19 | −0.13 | −126.091 | −121.212 | −4.879 | yes |
| F 20 | 0.19 | −125.539 | −120.529 | −5.010 | yes |
| Pb 49 | 0.28 | −63.790 | −59.277 | −4.513 | yes |
| Na 40 | 0.46 | −55.770 | −51.241 | −4.529 | yes |
| F 21 | 1.21 | −125.800 | −120.805 | −4.995 | yes |
| F 22 | 1.64 | −124.881 | −120.732 | −4.149 | yes |
| F 23 | 1.76 | −125.014 | −121.098 | −3.916 | yes |
| F 24 | 1.97 | −127.255 | −123.260 | −3.995 |  |
| F 27 | 2.08 | −125.057 | −120.986 | −4.071 |  |
| F 26 | 2.18 | −125.124 | −121.221 | −3.904 |  |
| F 25 | 2.27 | −127.206 | −123.315 | −3.891 |  |
| F 28 | 2.30 | −126.468 | −122.367 | −4.101 |  |
| F 30 | 2.63 | −125.001 | −121.021 | −3.980 |  |
| C 1 | 2.76 | −130.856 | −126.946 | −3.910 |  |
| F 29 | 2.77 | −127.255 | −123.335 | −3.920 |  |
| Pb 50 | 2.92 | −63.773 | −59.722 | −4.052 |  |
| Si 42 | 2.94 | −95.289 | −91.514 | −3.775 |  |
| F 31 | 3.08 | −124.969 | −121.042 | −3.927 |  |
| Na 41 | 3.18 | −55.078 | −50.602 | −4.476 |  |
| Se 44 | 3.39 | −69.282 | −65.177 | −4.106 |  |
| F 33 | 3.95 | −124.565 | −121.202 | −3.363 |  |
| F 32 | 3.98 | −127.099 | −123.284 | −3.816 |  |
| F 34 | 4.04 | −123.380 | −119.846 | −3.534 |  |
| F 35 | 4.14 | −123.821 | −120.476 | −3.345 |  |
| F 36 | 4.17 | −125.795 | −121.505 | −4.290 |  |
| F 37 | 4.36 | −125.400 | −121.248 | −4.153 |  |

The 17 inner atoms' mean shift is −4.791 eV, with a scatter of 0.266 about a slope that, if it went on, would drop 1.27 eV from the middle to a side.

No band edges are taken from this face, since its two sides differ, and its middle holds a field of about 0.3 V/Å, in a slab 9 Å thick. Its own highest filled level lies 7.24 and 8.96 eV under the vacuum below and above.

## The (001) face

The slab has 50 atoms in 1 repeat of the crystal, and as cut is 9.7 Å thick. No thicker one was run in DFT.

This is VASP's electrostatic energy of an electron, averaged over planes, on the slab's own zero. Each pair is a height above the slab's middle in Å and the energy in eV.

```
−11.74 4.562; −11.24 4.562; −10.74 4.562; −10.24 4.562; −9.74 4.562; −9.24 4.562; −8.74 4.562; −8.24 4.562; −7.74 4.562; −7.24 4.561; −6.74 4.559; −6.24 4.542; −5.74 4.405; −5.24 3.098; −4.74 −0.912; −4.24 −2.370; −3.74 −2.625; −3.24 −3.853; −2.74 −3.464; −2.24 −2.710; −1.74 −4.187; −1.24 −1.759; −0.74 −2.144; −0.24 −3.711; 0.26 −6.810; 0.76 −6.799; 1.26 −5.581; 1.76 −3.684; 2.26 −6.340; 2.76 −8.830; 3.26 −6.204; 3.76 −4.386; 4.26 −2.709; 4.76 −2.792; 5.26 0.106; 5.76 1.121; 6.26 1.268; 6.76 1.293; 7.26 1.298; 7.76 1.298; 8.26 1.299; 8.76 1.299; 9.26 1.299; 9.76 1.299; 10.26 1.299; 10.76 1.299; 11.26 1.299; 11.76 1.299
```

The vacuum level, read 1.5 Å from the cell's edge, is 4.562 eV below the slab and 1.299 above it. It changes by 0.000 eV over the next 0.7 Å inward.

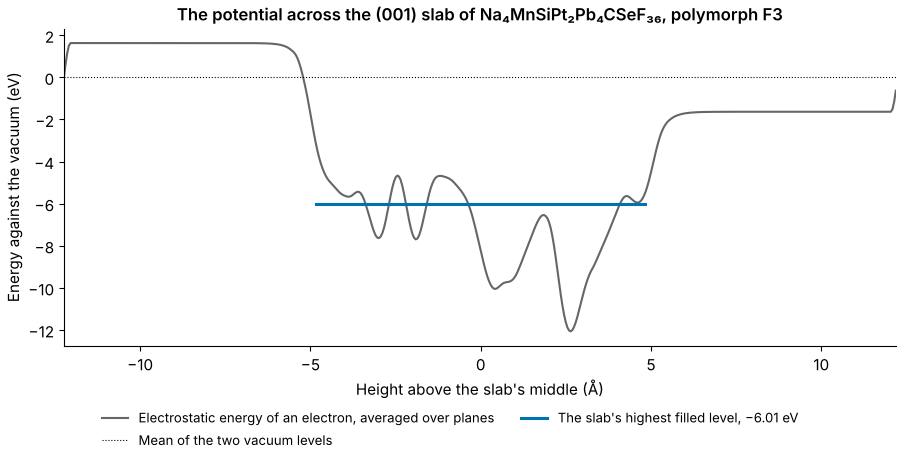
The potential across the (001) slab in r²SCAN+rVV10+U, with the slab's own highest filled level. The step at the cell's edge is the dipole correction.

VASP printed the potential at each atom's core, and the levels at the k-points of the slab's highest filled one and its lowest empty one:

```
 average (electrostatic) potential at core
       1-129.5485       2-123.9021       3-125.8740       4-122.8909       5-125.9229
       6-124.2097       7-125.8443       8-124.7491       9-125.4605      10-124.9421
      11-125.9698      12-123.9628      13-123.5564      14-124.4669      15-124.7187
      16-124.5183      17-125.4854      18-124.8241      19-125.7793      20-125.9318
      21-125.1808      22-126.1220      23-125.5632      24-125.7494      25-125.9573
      26-126.3247      27-126.7019      28-126.3683      29-125.8934      30-126.4982
      31-126.5084      32-127.0232      33-126.3646      34-126.9132      35-125.3196
      36-125.4257      37-125.1129      38 -55.3122      39 -55.1017      40 -55.6952
      41 -56.2676      42 -96.8013      43-105.8000      44 -68.4026      45-105.2171
      46-107.4603      47 -63.5061      48 -63.5782      49 -65.2335      50 -65.3286

 spin component 2
 k-point     2 :       0.3333    0.0000    0.0000
  band No.  band energies     occupation 
    204      -3.6295      1.00000
    205      -3.1392      1.00000
    206      -3.0769      1.00000
    207      -2.7014      0.00000
    208      -2.5005      0.00000
    209      -2.2747      0.00000

 spin component 2
 k-point     3 :       0.0000    0.5000    0.0000
  band No.  band energies     occupation 
    204      -3.5388      1.00000
    205      -3.1331      1.00000
    206      -3.0775      1.00000
    207      -2.7079      0.00000
    208      -2.5027      0.00000
    209      -2.3069      0.00000
```

The potential at each atom's core, in eV, is compared with that at the same site of the crystal. The atoms marked as inner give the shift between the two zeros, and the others show how far the face's influence reaches.

| Atom | Height (Å) | In the slab | In the crystal | Shift | Inner |
| --- | --- | --- | --- | --- | --- |
| F 5 | −4.84 | −125.923 | −123.260 | −2.663 |  |
| F 3 | −4.83 | −125.874 | −123.335 | −2.539 |  |
| F 2 | −4.52 | −123.902 | −121.452 | −2.450 |  |
| F 4 | −4.51 | −122.891 | −120.529 | −2.362 |  |
| C 1 | −4.18 | −129.548 | −126.946 | −2.602 |  |
| F 7 | −4.06 | −125.844 | −123.284 | −2.561 |  |
| F 6 | −3.79 | −124.210 | −121.473 | −2.737 |  |
| Pb 47 | −3.43 | −63.506 | −59.381 | −4.125 |  |
| Pt 45 | −3.25 | −105.217 | −102.360 | −2.857 |  |
| F 8 | −3.09 | −124.749 | −121.505 | −3.244 |  |
| F 11 | −2.97 | −125.970 | −123.315 | −2.655 |  |
| F 9 | −2.93 | −125.460 | −122.367 | −3.094 |  |
| F 10 | −2.67 | −124.942 | −121.437 | −3.505 |  |
| F 12 | −2.14 | −123.963 | −119.821 | −4.142 |  |
| F 14 | −1.95 | −124.467 | −121.248 | −3.219 |  |
| F 13 | −1.91 | −123.556 | −120.529 | −3.027 |  |
| F 15 | −1.80 | −124.719 | −121.461 | −3.257 | yes |
| F 16 | −1.76 | −124.518 | −120.986 | −3.532 | yes |
| Se 44 | −1.73 | −68.403 | −65.177 | −3.226 | yes |
| F 17 | −1.09 | −125.485 | −121.009 | −4.476 | yes |
| Na 38 | −0.76 | −55.312 | −51.241 | −4.072 | yes |
| F 18 | −0.52 | −124.824 | −121.221 | −3.603 | yes |
| Pb 48 | −0.37 | −63.578 | −59.277 | −4.302 | yes |
| F 19 | 0.04 | −125.779 | −121.121 | −4.659 | yes |
| Na 39 | 0.15 | −55.102 | −50.754 | −4.348 | yes |
| F 20 | 0.18 | −125.932 | −121.098 | −4.833 | yes |
| F 21 | 0.24 | −125.181 | −120.476 | −4.705 | yes |
| F 22 | 0.50 | −126.122 | −121.076 | −5.046 | yes |
| Mn 43 | 0.61 | −105.800 | −100.975 | −4.825 | yes |
| F 23 | 0.67 | −125.563 | −120.868 | −4.695 | yes |
| F 24 | 0.82 | −125.749 | −121.218 | −4.531 | yes |
| F 25 | 1.09 | −125.957 | −121.021 | −4.936 | yes |
| F 26 | 1.19 | −126.325 | −121.135 | −5.189 | yes |
| Si 42 | 1.35 | −96.801 | −91.514 | −5.287 | yes |
| Na 40 | 1.71 | −55.695 | −50.602 | −5.093 | yes |
| F 27 | 1.75 | −126.702 | −121.042 | −5.660 | yes |
| F 29 | 2.37 | −125.893 | −120.888 | −5.006 |  |
| F 28 | 2.41 | −126.368 | −121.212 | −5.156 |  |
| F 31 | 2.60 | −126.508 | −120.732 | −5.776 |  |
| F 32 | 2.61 | −127.023 | −121.202 | −5.821 |  |
| F 30 | 2.63 | −126.498 | −120.757 | −5.741 |  |
| Na 41 | 2.70 | −56.268 | −50.748 | −5.520 |  |
| Pt 46 | 2.79 | −107.460 | −102.324 | −5.136 |  |
| F 33 | 2.99 | −126.365 | −120.805 | −5.559 |  |
| F 34 | 3.29 | −126.913 | −121.361 | −5.553 |  |
| Pb 49 | 3.63 | −65.234 | −59.680 | −5.553 |  |
| F 35 | 3.70 | −125.320 | −119.846 | −5.473 |  |
| Pb 50 | 4.20 | −65.329 | −59.722 | −5.607 |  |
| F 36 | 4.68 | −125.426 | −121.163 | −4.263 |  |
| F 37 | 4.85 | −125.113 | −119.916 | −5.197 |  |

The 20 inner atoms' mean shift is −4.514 eV, with a scatter of 0.267 about a slope that, if it went on, would drop 2.69 eV from the middle to a side.

No band edges are taken from this face, since its two sides differ, and its middle holds a field of about 0.6 V/Å, in a slab 10 Å thick. Its own highest filled level lies 7.64 and 4.38 eV under the vacuum below and above.

## Limits

The faces are clean and in vacuum. Water, adsorbates or another termination add dipoles, which would move these levels. Spin–orbit coupling is left out, and would move an edge that lies on a heavy element. An edge that lies in a shell with a U moves with that U, whose own error isn't in the bar, and multiplets are left out. (010) gives no band edges, since its two sides differ, and its middle holds a field of about 0.3 V/Å, in a slab 9 Å thick. (001) gives no band edges, since its two sides differ, and its middle holds a field of about 0.6 V/Å, in a slab 10 Å thick.
